# Thermal expansion and heat capacity: K2Ti3Al4SN8, polymorph F3 (part 1 of 2)

The nominal charges in K2Ti3Al4SN8 are K +1, Ti +4, Al +3, S -2 and N -3.

The phonons here are calculated in the learned interatomic potential that was used for the structure search.

A harmonic crystal doesn't expand. A real one does because its frequencies change with strain, so that straining it can lower the phonons' free energy at the cost of some elastic energy. Two routes are taken. The first expands to first order about the static structure, which gives every direction. The second finds the least of the free energy over several volumes, which also gives the bulk modulus against temperature, but it keeps the static shape of the cell at each volume. Neither includes the change of frequency that the phonons' own amplitudes bring.

Polymorph F3 is an ensemble of orderings. The values are for ordering F3-1 (P1, 36 atoms) and ordering F3-4 (P1, 36 atoms), which stand for 76% and 24% of its weight at 300 K, each for itself and for any uncalculated orderings that are assigned to it. Its values are their averages with those weights, scaled to add up to one, at every temperature, and a spread is their weighted standard deviation. Each is a periodic ordering, so disorder within a crystal isn't included.

## Ordering F3-1

The ordering (P1, 36 atoms) was taken from DFT and relaxed again in the learned potential, since phonons need a structure at rest in the forces that are used. Its volume went from 13.757 to 13.740 Å³ per atom, a change of −0.1%, and the furthest that an atom moved within the cell was 0.038 Å. The conventional cell is then a = 3.143, b = 5.265 and c = 29.944 Å, with α = 91.2°, β = 93.0° and γ = 90.0°.

The force constants come from moving each of the 36 atoms of the primitive cell by ±0.02 Å along three axes, in a supercell of 2952 atoms whose shortest repeat is 36.7 Å. On a mesh of 20×12×2 wave vectors, which avoids Γ, the frequencies reach 27.18 THz and average 12.56 THz. As interpolated, the lowest is imaginary, at 1.42i THz, and the 0.11% of the modes that are imaginary or under 0.1 THz are left out of every sum.

The softest interpolated modes were calculated again in supercells that hold their wave vectors, which are given in the conventional cell's reciprocal axes.

| q | Atoms in the supercell | Lowest mode as interpolated (THz) | Calculated directly (THz) |
| --- | --- | --- | --- |
| (−2/13, −5/13, 3/13) | 468 | 2.50i | 2.27i |
| (1/6, 1/3, 0) | 216 | 2.00i | 1.94i |

The mesh's modes are spread as follows, per atom of the crystal. Each mode is divided among the elements by their shares of its kinetic energy.

| Frequency (THz) | All | N | Al | S | K | Ti |
| --- | --- | --- | --- | --- | --- | --- |
| 0.00 to 0.91 | 0.0039 | 0.0004 | 0.0004 | 0.0012 | 0.0011 | 0.0009 |
| 0.91 to 1.81 | 0.0354 | 0.0018 | 0.0015 | 0.0021 | 0.0250 | 0.0049 |
| 1.81 to 2.72 | 0.0772 | 0.0043 | 0.0030 | 0.0076 | 0.0449 | 0.0174 |
| 2.72 to 3.62 | 0.1110 | 0.0069 | 0.0049 | 0.0137 | 0.0577 | 0.0279 |
| 3.62 to 4.53 | 0.1359 | 0.0108 | 0.0082 | 0.0138 | 0.0635 | 0.0395 |
| 4.53 to 5.44 | 0.1899 | 0.0140 | 0.0112 | 0.0187 | 0.0728 | 0.0732 |
| 5.44 to 6.34 | 0.1331 | 0.0189 | 0.0195 | 0.0195 | 0.0388 | 0.0365 |
| 6.34 to 7.25 | 0.1483 | 0.0289 | 0.0343 | 0.0258 | 0.0194 | 0.0399 |
| 7.25 to 8.15 | 0.1694 | 0.0427 | 0.0553 | 0.0101 | 0.0049 | 0.0564 |
| 8.15 to 9.06 | 0.1326 | 0.0372 | 0.0438 | 0.0213 | 0.0023 | 0.0281 |
| 9.06 to 9.97 | 0.1310 | 0.0425 | 0.0513 | 0.0088 | 0.0006 | 0.0279 |
| 9.97 to 10.87 | 0.1102 | 0.0360 | 0.0455 | 0.0089 | 0.0003 | 0.0193 |
| 10.87 to 11.78 | 0.1002 | 0.0361 | 0.0392 | 0.0067 | 0.0003 | 0.0179 |
| 11.78 to 12.69 | 0.1200 | 0.0565 | 0.0439 | 0.0017 | 0.0002 | 0.0179 |
| 12.69 to 13.59 | 0.1211 | 0.0715 | 0.0311 | 0.0021 | 0.0001 | 0.0163 |
| 13.59 to 14.50 | 0.1132 | 0.0681 | 0.0309 | 0.0014 | 0.0001 | 0.0127 |
| 14.50 to 15.40 | 0.0943 | 0.0462 | 0.0386 | 0.0007 | 0.0001 | 0.0088 |
| 15.40 to 16.31 | 0.0986 | 0.0430 | 0.0446 | 0.0000 | 0.0000 | 0.0110 |
| 16.31 to 17.22 | 0.0778 | 0.0404 | 0.0293 | 0.0000 | 0.0000 | 0.0081 |
| 17.22 to 18.12 | 0.0380 | 0.0295 | 0.0036 | 0.0001 | 0.0000 | 0.0048 |
| 18.12 to 19.03 | 0.0722 | 0.0601 | 0.0058 | 0.0001 | 0.0000 | 0.0062 |
| 19.03 to 19.93 | 0.1341 | 0.1014 | 0.0281 | 0.0001 | 0.0000 | 0.0046 |
| 19.93 to 20.84 | 0.2244 | 0.1793 | 0.0380 | 0.0000 | 0.0000 | 0.0070 |
| 20.84 to 21.75 | 0.1481 | 0.1236 | 0.0215 | 0.0000 | 0.0000 | 0.0031 |
| 21.75 to 22.65 | 0.0856 | 0.0768 | 0.0073 | 0.0001 | 0.0000 | 0.0015 |
| 22.65 to 23.56 | 0.0630 | 0.0544 | 0.0065 | 0.0001 | 0.0000 | 0.0020 |
| 23.56 to 24.46 | 0.0523 | 0.0434 | 0.0065 | 0.0001 | 0.0000 | 0.0023 |
| 24.46 to 25.37 | 0.0391 | 0.0314 | 0.0058 | 0.0000 | 0.0000 | 0.0019 |
| 25.37 to 26.28 | 0.0213 | 0.0160 | 0.0044 | 0.0000 | 0.0000 | 0.0009 |
| 26.28 to 27.18 | 0.0153 | 0.0114 | 0.0027 | 0.0000 | 0.0000 | 0.0013 |

### Heat capacity and entropy

With x = hν/kT, a mode adds k·x²eˣ/(eˣ − 1)² to the heat capacity, k[x/(eˣ − 1) − ln(1 − e⁻ˣ)] to the entropy, and hν/2 + kT ln(1 − e⁻ˣ) to the free energy. These are averaged over the mesh, and given per atom. The mean square frequency is 203.22 THz², which corresponds to a Debye temperature of (h/k)·√(5⟨ν²⟩/3) = 883 K.

| T (K) | Free energy (meV) | Energy (meV) | Entropy (k) | Cv (k) | Cv (J/(g K)) |
| --- | --- | --- | --- | --- | --- |
| 0 | 77.95 | 77.95 | 0.0000 | 0.0000 | 0.0000 |
| 30 | 77.93 | 78.01 | 0.0332 | 0.0867 | 0.0274 |
| 40 | 77.89 | 78.12 | 0.0682 | 0.1637 | 0.0517 |
| 50 | 77.81 | 78.30 | 0.1143 | 0.2548 | 0.0805 |
| 75 | 77.41 | 79.12 | 0.2645 | 0.5051 | 0.1595 |
| 100 | 76.65 | 80.47 | 0.4442 | 0.7543 | 0.2382 |
| 125 | 75.48 | 82.36 | 0.6381 | 0.9891 | 0.3124 |
| 150 | 73.89 | 84.72 | 0.8379 | 1.2070 | 0.3812 |
| 200 | 69.42 | 90.77 | 1.2389 | 1.5859 | 0.5009 |
| 250 | 63.24 | 98.28 | 1.6265 | 1.8859 | 0.5957 |
| 300 | 55.43 | 106.92 | 1.9916 | 2.1151 | 0.6681 |
| 350 | 46.11 | 116.42 | 2.3312 | 2.2881 | 0.7227 |
| 400 | 35.38 | 126.58 | 2.6457 | 2.4191 | 0.7640 |
| 450 | 23.35 | 137.22 | 2.9367 | 2.5191 | 0.7957 |
| 500 | 10.11 | 148.25 | 3.2063 | 2.5966 | 0.8201 |
| 600 | −19.66 | 171.14 | 3.6901 | 2.7060 | 0.8547 |
| 700 | −53.32 | 194.78 | 4.1129 | 2.7769 | 0.8771 |
| 800 | −90.40 | 218.93 | 4.4871 | 2.8253 | 0.8923 |
| 900 | −130.54 | 243.43 | 4.8219 | 2.8595 | 0.9031 |
| 1000 | −173.42 | 268.19 | 5.1246 | 2.8845 | 0.9111 |

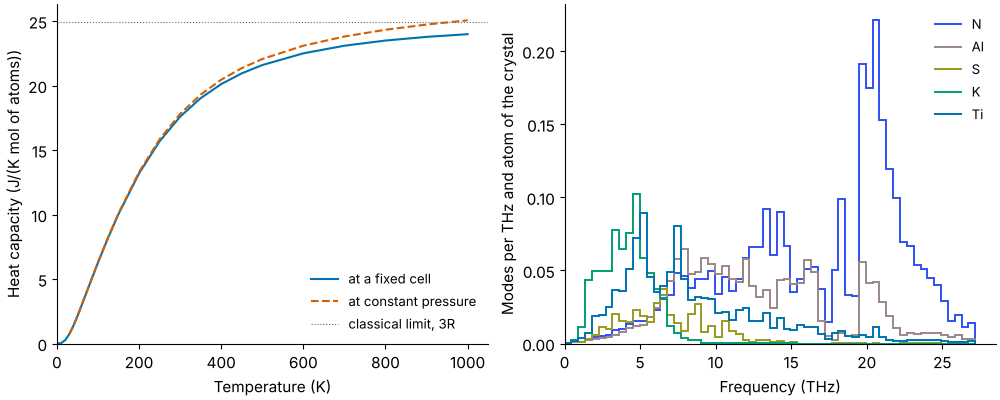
The lattice's heat capacity in ordering F3-1 (left), and the density of the phonons from which it comes, divided among the elements by their shares of each mode's kinetic energy (right).

### Stiffness

The cell was strained by ±0.6% in each of the six Voigt directions, with shears as engineering strains, and its atoms were relaxed each time. x, y and z are the Cartesian axes in which the conventional cell's unit vectors are a = (1.000, 0.000, 0.000), b = (0.000, 1.000, 0.000), c = (−0.052, −0.021, 0.998). Stresses are in GPa, and positive in tension.

| Strain | xx | yy | zz | yz | xz | xy | Energy (meV/atom) | Largest shift (Å) |
| --- | --- | --- | --- | --- | --- | --- | --- | --- |
| +xx | 1.570 | 0.566 | 0.170 | 0.002 | 0.000 | 0.000 | 0.406 | 0.018 |
| −xx | −1.632 | −0.583 | −0.177 | −0.001 | 0.000 | 0.000 | 0.417 | 0.018 |
| +yy | 0.562 | 1.633 | 0.193 | 0.011 | 0.000 | 0.000 | 0.422 | 0.013 |
| −yy | −0.588 | −1.669 | −0.199 | −0.011 | 0.000 | 0.000 | 0.428 | 0.013 |
| +zz | 0.165 | 0.187 | 0.921 | 0.004 | 0.000 | 0.000 | 0.239 | 0.030 |
| −zz | −0.182 | −0.204 | −0.977 | −0.004 | 0.000 | 0.000 | 0.249 | 0.029 |
| +yz | 0.002 | 0.013 | 0.005 | 0.135 | 0.000 | 0.000 | 0.035 | 0.035 |
| −yz | −0.002 | −0.010 | −0.003 | −0.133 | 0.000 | 0.000 | 0.034 | 0.035 |
| +xz | −0.001 | −0.002 | −0.007 | 0.000 | 0.166 | 0.025 | 0.043 | 0.036 |
| −xz | −0.001 | −0.002 | −0.008 | 0.000 | −0.166 | −0.025 | 0.043 | 0.036 |
| +xy | −0.015 | −0.017 | −0.005 | 0.000 | 0.019 | 0.423 | 0.100 | 0.049 |
| −xy | −0.016 | −0.017 | −0.005 | 0.000 | −0.019 | −0.423 | 0.100 | 0.049 |

Each column of the stiffness is the difference between two such stresses over 0.012. So C₁₁ = (1.570 − (−1.632))/0.012 = 266.8 GPa. Making the matrix symmetric and giving it the relaxed structure's symmetry changes no entry by more than 0.6 GPa.

| C (GPa) | xx | yy | zz | yz | xz | xy |
| --- | --- | --- | --- | --- | --- | --- |
| xx | 266.8 | 95.8 | 28.9 | 0.3 | 0.0 | 0.0 |
| yy | 95.8 | 275.2 | 32.6 | 1.8 | 0.0 | 0.0 |
| zz | 28.9 | 32.6 | 158.2 | 0.6 | 0.0 | 0.0 |
| yz | 0.3 | 1.8 | 0.6 | 22.3 | 0.0 | 0.0 |
| xz | 0.0 | 0.0 | 0.0 | 0.0 | 27.7 | 3.7 |
| xy | 0.0 | 0.0 | 0.0 | 0.0 | 3.7 | 70.6 |

Its least eigenvalue is 22.3 GPa, so it resists every strain. Its inverse is the compliance S, and one over the sum of S's upper left nine entries is the static bulk modulus under even pressure, 100.2 GPa.

### Grüneisen parameters

The force constants were calculated again in each of the twelve strained cells. A mode with eigenvector e and angular frequency ω then has γᵢ = −⟨e|∂D/∂εᵢ|e⟩/(2ω²) = −∂ln ω/∂εᵢ, where D is the dynamical matrix, and its volume parameter is the mean of γ along x, y and z. The optical modes at Γ are these. Each tensor is given the relaxed structure's symmetry, since a supercell can have less. Modes within 0.005 THz share their mean. No separate long-range electric term is added to the phonons, so the splitting of longitudinal from transverse optical modes is missing at Γ and rough near it.

| Mode | THz | Mostly | γ xx | γ yy | γ zz | γ volume |
| --- | --- | --- | --- | --- | --- | --- |
| 4 | 0.69 | Ti 25% | −0.88 | −0.59 | −1.79 | −1.09 |
| 5 | 0.82 | Ti 30% | 5.95 | 4.68 | 8.06 | 6.23 |
| 6 | 1.38 | Ti 58% | 33.03 | 27.80 | 6.37 | 22.40 |
| 7 | 1.43 | Ti 40% | 0.44 | −0.10 | −0.20 | 0.05 |
| 8 | 1.45 | Ti 50% | 20.46 | 18.79 | 3.30 | 14.18 |
| 9 | 1.65 | Ti 82% | 45.33 | 42.70 | 10.90 | 32.98 |
| 10 | 1.86 | K 35% | 3.11 | 4.41 | 4.08 | 3.87 |
| 11 | 1.93 | K 32% | 1.44 | 1.50 | 5.16 | 2.70 |
| 12 | 2.39 | K 74% | 0.71 | 0.38 | 1.66 | 0.92 |
| 13 | 2.45 | K 65% | 1.02 | 1.17 | 1.74 | 1.31 |
| 14 | 2.69 | K 39% | −0.50 | 0.89 | 1.01 | 0.47 |
| 15 | 2.87 | K 91% | 0.91 | 2.73 | 5.02 | 2.88 |
| 16 | 2.89 | K 58% | 0.20 | 0.27 | −0.83 | −0.12 |
| 17 | 3.01 | Ti 43% | −0.83 | 1.77 | −0.29 | 0.22 |
| 18 | 3.12 | K 83% | 1.94 | 2.35 | 5.68 | 3.32 |
| 19 | 3.19 | Ti 44% | −1.46 | 2.07 | −0.45 | 0.05 |
| 20 | 3.32 | Al 35% | 2.04 | 0.82 | 1.72 | 1.53 |
| 21 | 3.38 | Ti 29% | 0.17 | 0.21 | 0.34 | 0.24 |
| 22 | 3.47 | Ti 35% | −1.30 | 0.88 | 0.52 | 0.03 |
| 23 | 3.89 | K 90% | 0.49 | 0.51 | 1.56 | 0.85 |
| 24 | 4.81 | Ti 95% | 1.54 | 3.76 | 1.23 | 2.18 |
| 25 | 4.87 | N 55% | 7.06 | 1.99 | 1.49 | 3.51 |
| 26 | 4.97 | S 69% | −0.06 | 3.29 | 2.77 | 2.00 |
| 27 | 5.04 | K 70% | 0.31 | 0.42 | 1.51 | 0.75 |
| 28 | 5.14 | Ti 57% | 2.26 | 4.13 | 1.73 | 2.71 |
| 29 | 5.14 | S 44% | 2.26 | 4.13 | 1.73 | 2.71 |
| 30 | 5.28 | Al 59% | −0.58 | −1.17 | 0.29 | −0.48 |
| 31 | 5.54 | K 59% | 1.93 | 1.55 | 4.43 | 2.64 |
| 32 | 5.73 | N 47% | 1.74 | 0.59 | 0.84 | 1.06 |
| 33 | 5.89 | K 63% | 1.51 | 1.62 | 5.05 | 2.73 |
| 34 | 6.68 | Al 65% | −0.46 | −1.04 | 0.17 | −0.44 |
| 35 | 6.75 | K 52% | 1.35 | 3.29 | 0.98 | 1.87 |
| 36 | 6.88 | Al 45% | −1.64 | 0.82 | −0.06 | −0.30 |
| 37 | 6.90 | Al 64% | −1.20 | −0.02 | 0.28 | −0.31 |
| 38 | 7.06 | S 54% | 1.57 | 4.25 | 0.26 | 2.02 |
| 39 | 7.09 | Ti 37% | 1.24 | 1.52 | 2.04 | 1.60 |
| 40 | 7.39 | Al 61% | −1.11 | 1.48 | −0.20 | 0.06 |
| 41 | 7.41 | Ti 79% | 0.91 | 0.27 | 1.32 | 0.83 |
| 42 | 7.54 | S 43% | 0.73 | 1.00 | 2.14 | 1.29 |
| 43 | 7.72 | N 68% | −2.08 | 4.22 | 0.48 | 0.87 |
| 44 | 7.92 | N 41% | 0.19 | 0.58 | 1.09 | 0.62 |
| 45 | 8.18 | Al 66% | −0.96 | 1.24 | −0.03 | 0.09 |
| 46 | 8.37 | Al 64% | 0.45 | 0.00 | 0.04 | 0.17 |
| 47 | 8.68 | Al 42% | 0.33 | 2.28 | 0.15 | 0.92 |
| 48 | 9.35 | Al 73% | −0.81 | 0.90 | 0.08 | 0.06 |
| 49 | 9.50 | N 52% | 0.18 | −0.33 | 1.23 | 0.36 |
| 50 | 9.64 | Ti 44% | 0.89 | 0.98 | 0.86 | 0.91 |
| 51 | 9.88 | Ti 40% | 0.69 | 2.02 | 0.46 | 1.06 |
| 52 | 10.36 | Al 80% | −0.68 | 0.72 | 0.15 | 0.07 |
| 53 | 10.78 | Al 42% | 0.48 | 0.90 | 0.42 | 0.60 |
| 54 | 10.97 | S 60% | 0.57 | 0.51 | 3.09 | 1.39 |
| 55 | 11.98 | Al 55% | 0.35 | 0.32 | 0.39 | 0.36 |
| 56 | 12.09 | N 55% | 1.26 | 1.61 | 0.78 | 1.22 |
| 57 | 12.21 | N 94% | −0.22 | 0.69 | 0.94 | 0.47 |
| 58 | 12.27 | N 88% | 0.02 | 1.07 | 0.48 | 0.52 |
| 59 | 12.49 | N 67% | 0.48 | 1.29 | 0.65 | 0.81 |
| 60 | 12.85 | N 78% | 1.56 | 2.23 | 0.26 | 1.35 |
| 61 | 13.39 | Ti 57% | 1.42 | 1.49 | 0.37 | 1.09 |
| 62 | 13.54 | N 96% | 0.71 | 1.78 | 0.42 | 0.97 |
| 63 | 13.55 | Al 46% | 0.34 | 0.15 | 0.12 | 0.20 |
| 64 | 13.60 | N 97% | 1.37 | 1.72 | 0.36 | 1.15 |
| 65 | 14.33 | N 96% | 1.76 | 0.78 | 0.70 | 1.08 |
| 66 | 14.43 | Ti 40% | 1.09 | 0.87 | 1.41 | 1.12 |
| 67 | 14.53 | N 86% | 1.41 | 1.36 | 0.78 | 1.18 |
| 68 | 15.29 | Al 56% | 0.77 | 0.70 | 0.99 | 0.82 |
| 69 | 15.38 | Al 58% | 0.67 | 0.67 | 0.88 | 0.74 |
| 70 | 15.81 | Al 73% | 1.03 | 0.63 | 0.27 | 0.64 |
| 71 | 16.06 | N 61% | 1.42 | 1.39 | 0.57 | 1.13 |
| 72 | 16.50 | Al 62% | 1.17 | 0.91 | 0.34 | 0.80 |
| 73 | 16.71 | Al 81% | 0.92 | 0.82 | 0.32 | 0.68 |
| 74 | 17.02 | Al 60% | 1.13 | 1.23 | 0.23 | 0.87 |
| 75 | 17.37 | N 71% | 0.03 | 1.38 | 0.30 | 0.57 |
| 76 | 17.41 | N 78% | 1.49 | 1.89 | 1.23 | 1.54 |
| 77 | 17.81 | Al 59% | 0.99 | 0.64 | 0.28 | 0.64 |
| 78 | 18.02 | N 82% | 0.53 | 1.60 | 0.29 | 0.81 |
| 79 | 18.29 | N 76% | 0.82 | 1.36 | 0.38 | 0.85 |
| 80 | 18.96 | N 73% | 1.46 | 1.77 | 0.52 | 1.25 |
| 81 | 19.20 | N 76% | 1.05 | 1.01 | 0.67 | 0.91 |
| 82 | 19.59 | N 70% | 1.42 | 1.31 | 0.41 | 1.05 |
| 83 | 19.61 | N 71% | 1.59 | 1.70 | 0.47 | 1.25 |
| 84 | 19.77 | N 73% | 1.38 | 1.82 | 0.40 | 1.20 |
| 85 | 19.79 | N 72% | 1.32 | 1.12 | 0.47 | 0.97 |
| 86 | 19.82 | N 69% | 1.60 | 1.58 | 0.42 | 1.20 |
| 87 | 19.88 | N 67% | 1.38 | 1.36 | 0.38 | 1.04 |
| 88 | 19.91 | N 74% | 1.49 | 1.91 | 0.42 | 1.27 |
| 89 | 20.12 | N 96% | 1.01 | 1.13 | 0.49 | 0.88 |
| 90 | 20.15 | N 80% | 1.46 | 1.90 | 0.45 | 1.27 |
| 91 | 20.23 | N 91% | −0.09 | 1.62 | 0.32 | 0.62 |
| 92 | 20.30 | N 70% | 2.37 | 1.80 | 0.50 | 1.56 |
| 93 | 20.50 | N 74% | 1.33 | 1.62 | 0.48 | 1.14 |
| 94 | 20.56 | N 72% | 1.24 | 0.68 | 0.46 | 0.79 |
| 95 | 20.83 | N 76% | 0.95 | 0.54 | 0.76 | 0.75 |
| 96 | 21.00 | N 77% | 1.72 | 1.42 | 0.64 | 1.26 |
| 97 | 21.06 | N 82% | 1.02 | 0.70 | 0.65 | 0.79 |
| 98 | 21.27 | N 68% | 1.39 | 1.44 | 0.41 | 1.08 |
| 99 | 21.72 | N 89% | 0.54 | 0.49 | 0.76 | 0.60 |
| 100 | 22.09 | N 92% | 1.11 | 1.15 | 0.30 | 0.86 |
| 101 | 22.29 | N 93% | 1.03 | 1.07 | 0.34 | 0.81 |
| 102 | 22.62 | N 93% | 1.00 | 1.09 | 0.34 | 0.81 |
| 103 | 23.18 | N 84% | 0.63 | 0.76 | 0.34 | 0.58 |
| 104 | 23.70 | N 83% | 0.63 | 0.67 | 0.44 | 0.58 |
| 105 | 24.37 | N 91% | 0.95 | 1.03 | 0.42 | 0.80 |
| 106 | 24.72 | N 92% | 1.06 | 1.29 | 0.39 | 0.91 |
| 107 | 25.45 | N 73% | 0.62 | 0.66 | 0.43 | 0.57 |
| 108 | 26.46 | N 70% | 0.70 | 0.69 | 0.53 | 0.64 |

Over the whole mesh, with the branches numbered by frequency at each wave vector:

| Branch | Range (THz) | Mean γ | Its standard deviation | Heat capacity at 300 K (k) | Mostly |
| --- | --- | --- | --- | --- | --- |
| 1 | 1.42i to 2.15 | 22.84 | 82.96 | 0.879 | K 66% |
| 2 | 0.62 to 2.35 | 2.09 | 3.61 | 0.993 | K 77% |
| 3 | 0.84 to 3.12 | 2.12 | 2.69 | 0.988 | K 55% |
| 4 | 0.94 to 3.31 | 2.10 | 2.65 | 0.984 | K 56% |
| 5 | 1.08 to 3.88 | 2.13 | 3.12 | 0.980 | K 47% |
| 6 | 1.40 to 4.42 | 2.07 | 2.81 | 0.978 | K 49% |
| 7 | 1.57 to 4.47 | 1.96 | 2.17 | 0.975 | K 43% |
| 8 | 1.64 to 4.59 | 2.14 | 1.65 | 0.970 | K 49% |
| 9 | 1.82 to 4.68 | 2.25 | 2.33 | 0.968 | K 65% |
| 10 | 1.89 to 4.70 | 2.32 | 2.41 | 0.966 | K 52% |
| 11 | 2.03 to 4.92 | 2.05 | 1.15 | 0.964 | K 59% |
| 12 | 2.34 to 5.09 | 2.13 | 1.16 | 0.961 | K 53% |
| 13 | 2.56 to 5.21 | 2.00 | 0.66 | 0.959 | K 48% |
| 14 | 2.77 to 5.34 | 1.87 | 0.74 | 0.957 | K 54% |
| 15 | 2.90 to 5.40 | 2.01 | 1.67 | 0.955 | K 47% |
| 16 | 2.92 to 5.47 | 2.27 | 1.08 | 0.953 | Ti 42% |
| 17 | 3.09 to 5.76 | 1.88 | 0.70 | 0.949 | K 42% |
| 18 | 3.16 to 6.21 | 1.77 | 0.94 | 0.945 | Ti 37% |
| 19 | 3.26 to 6.33 | 1.62 | 0.86 | 0.942 | Ti 34% |
| 20 | 3.34 to 6.65 | 1.40 | 1.00 | 0.938 | Ti 37% |
| 21 | 3.48 to 6.70 | 1.22 | 0.67 | 0.935 | Ti 35% |
| 22 | 3.66 to 6.91 | 1.29 | 0.66 | 0.931 | Ti 31% |
| 23 | 3.90 to 7.25 | 1.18 | 0.63 | 0.927 | Ti 33% |
| 24 | 4.81 to 7.50 | 1.24 | 0.74 | 0.922 | Ti 38% |
| 25 | 4.84 to 7.58 | 1.09 | 0.77 | 0.919 | Ti 33% |
| 26 | 4.96 to 7.72 | 1.22 | 0.73 | 0.915 | Ti 38% |
| 27 | 5.04 to 7.82 | 1.29 | 0.77 | 0.911 | Ti 35% |
| 28 | 5.09 to 8.25 | 1.23 | 0.82 | 0.906 | Ti 43% |
| 29 | 5.15 to 8.37 | 1.16 | 0.59 | 0.902 | Ti 31% |
| 30 | 5.34 to 8.52 | 0.94 | 0.53 | 0.899 | Al 30% |
| 31 | 5.41 to 8.54 | 0.91 | 0.52 | 0.895 | Al 30% |
| 32 | 5.77 to 8.85 | 0.91 | 0.63 | 0.890 | Al 31% |
| 33 | 6.00 to 8.88 | 0.90 | 0.50 | 0.886 | Al 27% |
| 34 | 6.58 to 9.02 | 0.92 | 0.49 | 0.882 | Al 29% |
| 35 | 6.62 to 9.08 | 0.70 | 0.50 | 0.877 | Al 31% |
| 36 | 6.90 to 9.26 | 0.71 | 0.50 | 0.872 | Al 27% |
| 37 | 6.97 to 9.38 | 0.67 | 0.38 | 0.867 | Al 33% |
| 38 | 7.04 to 9.53 | 0.69 | 0.49 | 0.862 | Al 35% |
| 39 | 7.10 to 9.59 | 0.45 | 0.35 | 0.858 | Al 40% |
| 40 | 7.35 to 9.83 | 0.60 | 0.40 | 0.853 | Al 34% |
| 41 | 7.40 to 10.06 | 0.58 | 0.25 | 0.847 | Al 43% |
| 42 | 7.51 to 10.18 | 0.65 | 0.27 | 0.841 | Al 37% |
| 43 | 7.64 to 10.33 | 0.62 | 0.30 | 0.836 | Al 39% |
| 44 | 7.88 to 10.65 | 0.57 | 0.27 | 0.829 | Al 45% |
| 45 | 8.04 to 11.04 | 0.53 | 0.34 | 0.822 | Al 47% |
| 46 | 8.25 to 11.20 | 0.53 | 0.33 | 0.814 | Al 45% |
| 47 | 8.64 to 11.34 | 0.66 | 0.24 | 0.805 | Al 44% |
| 48 | 9.16 to 11.42 | 0.61 | 0.27 | 0.799 | Al 46% |
| 49 | 9.52 to 11.61 | 0.75 | 0.25 | 0.791 | Al 36% |
| 50 | 9.61 to 11.87 | 0.78 | 0.27 | 0.785 | Al 37% |
| 51 | 9.83 to 11.98 | 0.78 | 0.34 | 0.777 | Al 40% |
| 52 | 10.14 to 12.15 | 0.76 | 0.33 | 0.767 | Al 44% |
| 53 | 10.48 to 12.26 | 0.84 | 0.25 | 0.761 | Al 37% |
| 54 | 10.71 to 12.50 | 0.90 | 0.30 | 0.754 | N 39% |
| 55 | 10.94 to 12.98 | 0.96 | 0.25 | 0.743 | N 51% |
| 56 | 11.03 to 13.03 | 0.91 | 0.25 | 0.736 | N 45% |
| 57 | 11.34 to 13.27 | 0.88 | 0.21 | 0.728 | N 51% |
| 58 | 11.70 to 13.29 | 0.90 | 0.18 | 0.720 | N 61% |
| 59 | 11.83 to 13.45 | 0.93 | 0.20 | 0.713 | N 57% |
| 60 | 12.31 to 13.63 | 1.03 | 0.21 | 0.705 | N 61% |
| 61 | 12.55 to 14.25 | 1.01 | 0.23 | 0.695 | N 51% |
| 62 | 12.71 to 14.33 | 0.96 | 0.22 | 0.687 | N 64% |
| 63 | 12.94 to 14.56 | 0.97 | 0.20 | 0.679 | N 64% |
| 64 | 13.25 to 15.22 | 1.04 | 0.21 | 0.669 | N 45% |
| 65 | 13.47 to 15.62 | 0.91 | 0.16 | 0.661 | N 64% |
| 66 | 13.93 to 15.72 | 0.88 | 0.16 | 0.654 | N 64% |
| 67 | 14.11 to 15.80 | 0.89 | 0.13 | 0.645 | N 53% |
| 68 | 14.20 to 15.95 | 0.86 | 0.11 | 0.637 | N 60% |
| 69 | 14.43 to 16.30 | 0.81 | 0.10 | 0.629 | N 46% |
| 70 | 14.56 to 16.33 | 0.78 | 0.17 | 0.618 | Al 49% |
| 71 | 14.63 to 16.53 | 0.89 | 0.13 | 0.610 | N 50% |
| 72 | 14.76 to 16.67 | 0.80 | 0.11 | 0.603 | Al 53% |
| 73 | 15.52 to 16.76 | 0.85 | 0.13 | 0.590 | Al 51% |
| 74 | 15.95 to 16.99 | 0.88 | 0.12 | 0.581 | Al 49% |
| 75 | 16.29 to 17.31 | 0.88 | 0.15 | 0.572 | N 56% |
| 76 | 16.43 to 17.59 | 0.81 | 0.15 | 0.561 | N 63% |
| 77 | 17.40 to 18.16 | 0.83 | 0.30 | 0.527 | N 83% |
| 78 | 17.73 to 18.30 | 0.81 | 0.23 | 0.517 | N 86% |
| 79 | 17.92 to 18.68 | 0.81 | 0.23 | 0.511 | N 85% |
| 80 | 18.42 to 19.56 | 1.16 | 0.21 | 0.489 | N 77% |
| 81 | 18.90 to 19.76 | 1.09 | 0.10 | 0.477 | N 75% |
| 82 | 19.50 to 19.83 | 1.11 | 0.10 | 0.465 | N 75% |
| 83 | 19.59 to 19.94 | 1.10 | 0.10 | 0.462 | N 76% |
| 84 | 19.69 to 20.06 | 1.10 | 0.09 | 0.458 | N 76% |
| 85 | 19.80 to 20.18 | 1.10 | 0.12 | 0.456 | N 77% |
| 86 | 19.83 to 20.49 | 1.07 | 0.13 | 0.452 | N 78% |
| 87 | 19.87 to 20.54 | 1.04 | 0.14 | 0.449 | N 79% |
| 88 | 19.96 to 20.63 | 1.00 | 0.17 | 0.443 | N 80% |
| 89 | 20.11 to 20.71 | 1.11 | 0.27 | 0.439 | N 80% |
| 90 | 20.14 to 20.80 | 1.10 | 0.26 | 0.437 | N 80% |
| 91 | 20.29 to 20.85 | 0.95 | 0.21 | 0.435 | N 81% |
| 92 | 20.36 to 20.87 | 0.95 | 0.22 | 0.431 | N 80% |
| 93 | 20.52 to 21.06 | 0.92 | 0.13 | 0.426 | N 80% |
| 94 | 20.59 to 21.29 | 0.88 | 0.09 | 0.422 | N 80% |
| 95 | 20.82 to 21.36 | 0.77 | 0.09 | 0.416 | N 83% |
| 96 | 21.04 to 21.38 | 0.77 | 0.13 | 0.413 | N 84% |
| 97 | 21.16 to 21.68 | 0.91 | 0.14 | 0.406 | N 83% |
| 98 | 21.25 to 21.82 | 0.91 | 0.13 | 0.400 | N 86% |
| 99 | 21.65 to 22.55 | 0.87 | 0.20 | 0.394 | N 90% |
| 100 | 21.66 to 23.06 | 0.81 | 0.18 | 0.382 | N 90% |
| 101 | 21.88 to 23.83 | 0.90 | 0.20 | 0.371 | N 87% |
| 102 | 22.11 to 24.10 | 0.90 | 0.18 | 0.364 | N 87% |
| 103 | 22.21 to 24.37 | 0.77 | 0.12 | 0.354 | N 86% |
| 104 | 22.48 to 25.05 | 0.81 | 0.12 | 0.339 | N 83% |
| 105 | 22.69 to 25.35 | 0.89 | 0.11 | 0.332 | N 85% |
| 106 | 22.84 to 25.44 | 0.78 | 0.12 | 0.323 | N 81% |
| 107 | 23.33 to 26.34 | 0.76 | 0.10 | 0.301 | N 75% |
| 108 | 24.53 to 27.18 | 0.72 | 0.02 | 0.275 | N 80% |

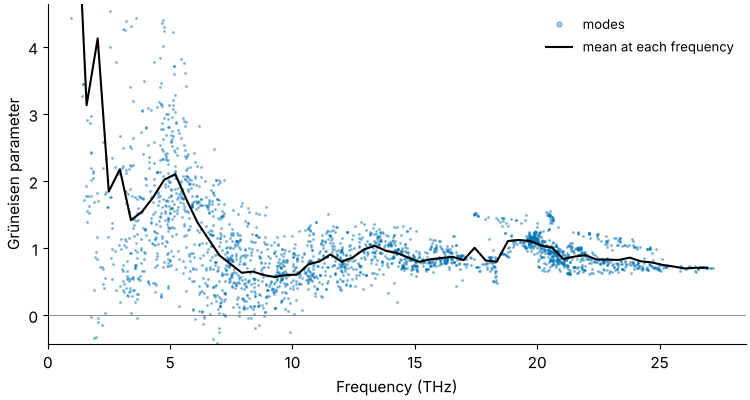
The volume Grüneisen parameters of 2,500 modes of ordering F3-1 picked at random from the mesh, of which 16 lie outside the plot. A positive one softens as the crystal swells. Modes with a negative one hold 1.4% of the heat capacity at 300 K.

### Expansion to first order

Warming at a fixed cell builds up a thermal pressure, positive in compression, whose slope with temperature is Σ c·γᵢ/V over the modes, where c is a mode's heat capacity. Letting the cell yield turns that into α = S·Σ c·γ/V. At 300 K, Cv = 2.1151 k per atom and V = 13.740 Å³ per atom, so Cv/V = 2.1253 MPa/K.

| Direction | γ, weighted by heat capacity | Thermal pressure's slope (MPa/K) | α (10⁻⁶/K) |
| --- | --- | --- | --- |
| xx | 1.520 | 3.230 | 7.63 |
| yy | 1.660 | 3.527 | 8.70 |
| zz | 1.171 | 2.490 | 12.56 |
| yz | −0.029 | −0.062 | −3.99 |
| xz | 0.000 | 0.000 | 0.00 |
| xy | 0.000 | 0.000 | 0.00 |

The first three add up to a volume coefficient of 28.9×10⁻⁶/K, and the shears are engineering strains. The tensor's principal values are 7.6, 7.9, 13.4×10⁻⁶/K. Zero-point motion alone swells the static cell by 0.77% in volume. The heat capacity at constant pressure adds T·V·α·C·α, which is 0.0259 k per atom at 300 K.

| T (K) | γ = αBV/Cv | α along a (10⁻⁶/K) | along b | along c | α volume | Volume over the static one (%) | Cp (J/(K mol of atoms)) |
| --- | --- | --- | --- | --- | --- | --- | --- |
| 30 | 8.035 | 2.69 | 1.21 | 3.18 | 6.99 | 0.787 | 0.722 |
| 40 | 5.239 | 2.94 | 1.79 | 3.97 | 8.61 | 0.795 | 1.364 |
| 50 | 4.001 | 3.19 | 2.37 | 4.75 | 10.23 | 0.804 | 2.123 |
| 75 | 2.736 | 3.81 | 3.61 | 6.52 | 13.86 | 0.834 | 4.212 |
| 100 | 2.216 | 4.38 | 4.56 | 7.91 | 16.77 | 0.873 | 6.295 |
| 125 | 1.930 | 4.91 | 5.33 | 8.98 | 19.15 | 0.918 | 8.263 |
| 150 | 1.749 | 5.40 | 6.00 | 9.84 | 21.18 | 0.968 | 10.093 |
| 200 | 1.539 | 6.31 | 7.13 | 11.11 | 24.49 | 1.083 | 13.289 |
| 250 | 1.427 | 7.05 | 8.02 | 12.00 | 27.00 | 1.212 | 15.837 |
| 300 | 1.361 | 7.63 | 8.70 | 12.63 | 28.89 | 1.352 | 17.802 |
| 350 | 1.320 | 8.07 | 9.21 | 13.09 | 30.30 | 1.500 | 19.302 |
| 400 | 1.292 | 8.41 | 9.60 | 13.42 | 31.36 | 1.654 | 20.454 |
| 450 | 1.273 | 8.67 | 9.89 | 13.67 | 32.17 | 1.813 | 21.349 |
| 500 | 1.259 | 8.87 | 10.12 | 13.87 | 32.79 | 1.976 | 22.056 |
| 600 | 1.240 | 9.15 | 10.44 | 14.13 | 33.66 | 2.308 | 23.090 |
| 700 | 1.229 | 9.34 | 10.65 | 14.31 | 34.23 | 2.648 | 23.803 |
| 800 | 1.221 | 9.47 | 10.79 | 14.42 | 34.62 | 2.992 | 24.326 |
| 900 | 1.216 | 9.56 | 10.89 | 14.51 | 34.89 | 3.340 | 24.730 |
| 1000 | 1.213 | 9.62 | 10.97 | 14.57 | 35.09 | 3.690 | 25.057 |

Under 30 K the mesh is too coarse for the few modes that count.

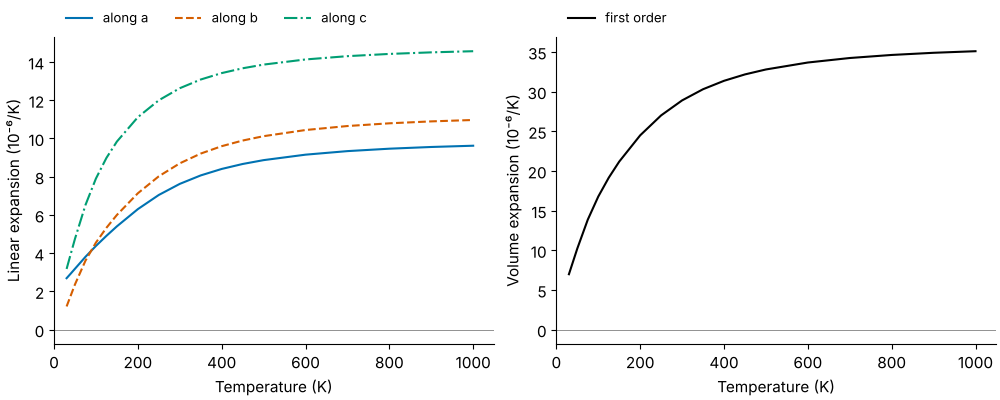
The coefficients of thermal expansion of ordering F3-1, along the conventional cell's axes to first order (left) and of its volume (right).

### The quasi-harmonic approximation over volume

At each of these volumes the cell's shape and the atoms were relaxed in the static potential, and the phonons were calculated again. Energies are in meV per atom, the static one being measured from the static minimum.

| Change (%) | Volume (Å³/atom) | Static energy | Static pressure (GPa) | Lowest mode (THz) | Mean (THz) | Phonons' free energy at 0 K | 300 K | 600 K | 900 K | In the fit |
| --- | --- | --- | --- | --- | --- | --- | --- | --- | --- | --- |
| −3.5 | 13.259 | 5.68 | 3.921 | 0.59 | 12.958 | 80.39 | 59.00 | −13.91 | −122.42 | no |
| −2.0 | 13.466 | 1.79 | 2.141 | 0.30i | 12.786 | 79.32 | 57.41 | −16.51 | −126.12 | no |
| −1.0 | 13.603 | 0.44 | 1.036 | 0.99i | 12.674 | 78.63 | 56.43 | −18.06 | −128.30 | no |
| 0.0 | 13.740 | 0.00 | 0.000 | 1.41i | 12.565 | 77.95 | 55.41 | −19.71 | −130.62 | no |
| 1.0 | 13.878 | 0.42 | −0.967 | 1.76i | 12.458 | 77.30 | 54.52 | −21.07 | −132.48 | no |
| 2.0 | 14.015 | 1.62 | −1.830 | 2.18i | 12.370 | 76.76 | 53.79 | −22.21 | −134.09 | no |
| 3.5 | 14.221 | 4.74 | −2.993 | 2.71i | 12.249 | 76.01 | 52.66 | −24.11 | −136.83 | no |
| 5.0 | 14.427 | 9.26 | −4.006 | 3.05i | 12.135 | 75.31 | 51.62 | −25.77 | −139.16 | no |
| 7.0 | 14.702 | 17.13 | −5.124 | 3.18i | 12.000 | 74.47 | 50.21 | −28.16 | −142.61 | no |
| 9.5 | 15.046 | 26.30 | −2.102 | 2.90i | 12.263 | 76.12 | 52.15 | −25.05 | −138.02 | no |

Modes that are imaginary or under 0.1 THz are left out of the sums, and take their entropy with them. So the fit uses the longest run of volumes round the static one in which a real lowest mode keeps a third of its frequency, the share that is left out changes by under 0.05%, the cell relaxed, and the results lie on smooth curves.

Fewer than five volumes remain, or the least free energy lies outside them even at 0 K, so this route gives no value.

### Error bars

The first-order calculation was repeated with a supercell of 1512 atoms, a mesh of 14×8×2 and strains of ±1.0%. Its lowest mode is 2.04i THz. At 300 K the two runs give the following.

| Run | α along a (10⁻⁶/K) | along b | along c | α volume | γ = αBV/Cv | Static B (GPa) | Cp (J/(K mol of atoms)) | Entropy (J/(K mol of atoms)) |
| --- | --- | --- | --- | --- | --- | --- | --- | --- |
| Main | 7.63 | 8.70 | 12.63 | 28.89 | 1.36 | 100.15 | 17.80 | 16.56 |
| Repeated | 5.15 | 8.76 | 11.78 | 25.73 | 1.21 | 100.12 | 17.76 | 16.57 |

The potential was tested against r²SCAN+rVV10 in a cell of 36 atoms of ordering F3-1, at rest and with every atom moved at random by about 0.06 Å along each axis, one way and then the opposite way. The part of the forces that changes sign is harmonic, and the part that keeps its sign is anharmonic.

| Part | DFT's rms force (eV/Å) | The potential's over DFT's, by least squares | Rms miss |
| --- | --- | --- | --- |
| Harmonic | 1.2323 | 1.00 | 3% |
| Anharmonic | 0.3708 | 1.00 | 7% |

Scaling each set of constants to match DFT gives a further row. The expansion goes as the cubic constants over the square of the harmonic ones, γ as their plain ratio, B as the harmonic ones, and the entropy as −1.5R times their logarithm.

| Value | Source | Arithmetic | Change |
| --- | --- | --- | --- |
| Volume expansion, first order (10⁻⁶/K) | supercell, mesh and strain | 25.73 − 28.89 | −3.16 |
| Volume expansion, first order (10⁻⁶/K) | the overall force ratio to DFT | 28.89 × (1.00²/1.00 − 1) | 0.00 |
| Grüneisen parameter, αBV/Cv | supercell, mesh and strain | 1.21 − 1.36 | −0.15 |
| Grüneisen parameter, αBV/Cv | the overall force ratio to DFT | 1.36 × (1.00/1.00 − 1) | 0.00 |
| Cp (J/(K mol of atoms)) | supercell, mesh and strain | 17.76 − 17.80 | −0.04 |
| Cp (J/(K mol of atoms)) | the expansion's bar | 2 × 3.16/28.89 × 0.22, which is Cp − Cv | 0.05 |
| Vibrational entropy (J/(K mol of atoms)) | supercell, mesh and strain | 16.57 − 16.56 | 0.01 |
| Vibrational entropy (J/(K mol of atoms)) | the overall force ratio to DFT | 1.5R × ln 1.00 | 0.00 |
| Static bulk modulus (GPa) | supercell, mesh and strain | 100.12 − 100.15 | −0.03 |
| Static bulk modulus (GPa) | the overall force ratio to DFT | 100.15 × (1/1.00 − 1) | 0.00 |

A value's bar is the root of the sum of the squares of its changes, and at least one in the last place that is printed.

## Ordering F3-4

The ordering (P1, 36 atoms) was taken from DFT and relaxed again in the learned potential, since phonons need a structure at rest in the forces that are used. Its volume went from 13.759 to 13.746 Å³ per atom, a change of −0.1%, and the furthest that an atom moved within the cell was 0.055 Å. The conventional cell is then a = 3.143, b = 5.262 and c = 29.985 Å, with α = 92.2°, β = 93.0° and γ = 90.0°.

The force constants come from moving each of the 36 atoms of the primitive cell by ±0.02 Å along three axes, in a supercell of 2952 atoms whose shortest repeat is 37.6 Å. On a mesh of 20×12×2 wave vectors, which avoids Γ, the frequencies reach 27.19 THz and average 12.55 THz. As interpolated, the lowest is imaginary, at 3.42i THz, and the 0.34% of the modes that are imaginary or under 0.1 THz are left out of every sum.

The softest interpolated modes were calculated again in supercells that hold their wave vectors, which are given in the conventional cell's reciprocal axes.

| q | Atoms in the supercell | Lowest mode as interpolated (THz) | Calculated directly (THz) |
| --- | --- | --- | --- |
| (1/6, −3/8, −1/4) | 864 | 3.53i | 3.33i |
| (−1/2, 0, 0) | 72 | 1.25i | 1.25i |
| (−1/6, −1/3, 0) | 216 | 3.51i | 3.21i |

The mesh's modes are spread as follows, per atom of the crystal. Each mode is divided among the elements by their shares of its kinetic energy.

| Frequency (THz) | All | N | Al | S | K | Ti |
| --- | --- | --- | --- | --- | --- | --- |
| 0.00 to 0.91 | 0.0056 | 0.0003 | 0.0003 | 0.0006 | 0.0039 | 0.0005 |
| 0.91 to 1.81 | 0.0351 | 0.0018 | 0.0015 | 0.0021 | 0.0248 | 0.0049 |
| 1.81 to 2.72 | 0.0705 | 0.0040 | 0.0027 | 0.0081 | 0.0385 | 0.0172 |
| 2.72 to 3.63 | 0.1090 | 0.0070 | 0.0055 | 0.0137 | 0.0550 | 0.0279 |
| 3.63 to 4.53 | 0.1360 | 0.0105 | 0.0078 | 0.0142 | 0.0638 | 0.0398 |
| 4.53 to 5.44 | 0.1890 | 0.0145 | 0.0120 | 0.0172 | 0.0721 | 0.0733 |
| 5.44 to 6.34 | 0.1361 | 0.0205 | 0.0206 | 0.0188 | 0.0393 | 0.0369 |
| 6.34 to 7.25 | 0.1459 | 0.0285 | 0.0331 | 0.0253 | 0.0200 | 0.0391 |
| 7.25 to 8.16 | 0.1714 | 0.0417 | 0.0549 | 0.0124 | 0.0055 | 0.0568 |
| 8.16 to 9.06 | 0.1266 | 0.0364 | 0.0443 | 0.0164 | 0.0019 | 0.0277 |
| 9.06 to 9.97 | 0.1366 | 0.0426 | 0.0521 | 0.0128 | 0.0008 | 0.0283 |
| 9.97 to 10.88 | 0.1043 | 0.0336 | 0.0451 | 0.0059 | 0.0002 | 0.0194 |
| 10.88 to 11.78 | 0.1006 | 0.0389 | 0.0349 | 0.0081 | 0.0003 | 0.0184 |
| 11.78 to 12.69 | 0.1252 | 0.0569 | 0.0468 | 0.0026 | 0.0002 | 0.0188 |
| 12.69 to 13.59 | 0.1174 | 0.0699 | 0.0304 | 0.0023 | 0.0001 | 0.0146 |
| 13.59 to 14.50 | 0.1194 | 0.0696 | 0.0353 | 0.0018 | 0.0001 | 0.0127 |
| 14.50 to 15.41 | 0.0903 | 0.0459 | 0.0367 | 0.0005 | 0.0000 | 0.0072 |
| 15.41 to 16.31 | 0.0991 | 0.0423 | 0.0466 | 0.0000 | 0.0000 | 0.0101 |
| 16.31 to 17.22 | 0.0782 | 0.0409 | 0.0278 | 0.0000 | 0.0000 | 0.0095 |
| 17.22 to 18.13 | 0.0333 | 0.0258 | 0.0030 | 0.0000 | 0.0000 | 0.0045 |
| 18.13 to 19.03 | 0.0688 | 0.0578 | 0.0050 | 0.0001 | 0.0000 | 0.0059 |
| 19.03 to 19.94 | 0.1457 | 0.1100 | 0.0316 | 0.0001 | 0.0000 | 0.0041 |
| 19.94 to 20.84 | 0.2325 | 0.1855 | 0.0383 | 0.0000 | 0.0000 | 0.0087 |
| 20.84 to 21.75 | 0.1516 | 0.1282 | 0.0200 | 0.0000 | 0.0000 | 0.0035 |
| 21.75 to 22.66 | 0.0763 | 0.0685 | 0.0057 | 0.0001 | 0.0000 | 0.0020 |
| 22.66 to 23.56 | 0.0628 | 0.0544 | 0.0062 | 0.0001 | 0.0000 | 0.0021 |
| 23.56 to 24.47 | 0.0481 | 0.0400 | 0.0060 | 0.0001 | 0.0000 | 0.0021 |
| 24.47 to 25.38 | 0.0368 | 0.0296 | 0.0051 | 0.0000 | 0.0000 | 0.0020 |
| 25.38 to 26.28 | 0.0227 | 0.0171 | 0.0046 | 0.0000 | 0.0000 | 0.0010 |
| 26.28 to 27.19 | 0.0148 | 0.0108 | 0.0028 | 0.0000 | 0.0000 | 0.0012 |
